# The Hubbard U: Fe2CN2O, polymorph S8

The nominal charges in Fe2CN2O are Fe +2, C +4, N -3 and O -2.

Semilocal functionals spread the electrons of a partly filled d or f shell too far, because each electron partly repels itself. DFT+U adds a penalty on fractional occupations of that shell, and its strength U has to come from somewhere. Here it is calculated in VASP 6.6.1 with r²SCAN.

The structure is polymorph S8. These are its lattice vectors in Å, and its atoms with their fractional coordinates:

```
   3.0760    0.0004    0.0002
   0.0063    5.4613    0.0000
   1.5340    0.8123   28.4700
1 C 0.8712 0.4334 0.0872
2 C 0.7125 0.3630 0.4176
3 C 0.1276 0.1828 0.5869
4 C 0.9637 0.1086 0.9178
5 C 0.3774 0.9299 0.0885
6 C 0.2180 0.8579 0.4193
7 C 0.6334 0.6779 0.5886
8 C 0.4564 0.6049 0.9192
9 N 0.6916 0.3601 0.4605
10 N 0.7340 0.3643 0.3744
11 N 0.8591 0.4337 0.1301
12 N 0.8832 0.4311 0.0441
13 N 0.9405 0.1067 0.9608
14 N 0.9863 0.1088 0.8747
15 N 0.1102 0.1789 0.6298
16 N 0.1451 0.1849 0.5438
17 N 0.2054 0.8568 0.4624
18 N 0.2304 0.8608 0.3764
19 N 0.3559 0.9301 0.1316
20 N 0.3980 0.9314 0.0455
21 N 0.4243 0.6067 0.9622
22 N 0.4883 0.6051 0.8763
23 N 0.6071 0.6754 0.6318
24 N 0.6591 0.6820 0.5457
25 O 0.3147 0.5494 0.2140
26 O 0.2746 0.1956 0.2938
27 O 0.5668 0.2949 0.7139
28 O 0.5262 0.9409 0.7939
29 O 0.8143 0.0981 0.2124
30 O 0.7731 0.7445 0.2924
31 O 0.0673 0.8439 0.7125
32 O 0.0278 0.4899 0.7923
33 Fe 0.2561 0.5389 0.3310
34 Fe 0.7904 0.4002 0.2623
35 Fe 0.4127 0.2674 0.0031
36 Fe 0.3373 0.2544 0.1705
37 Fe 0.5068 0.2841 0.8311
38 Fe 0.0423 0.1454 0.7623
39 Fe 0.1751 0.5207 0.5031
40 Fe 0.5901 0.0002 0.6704
41 Fe 0.7516 0.0398 0.3358
42 Fe 0.2975 0.8936 0.2440
43 Fe 0.9125 0.7707 0.0032
44 Fe 0.8328 0.7550 0.1752
45 Fe 0.0070 0.7843 0.8359
46 Fe 0.5515 0.6393 0.7440
47 Fe 0.6750 0.0209 0.5030
48 Fe 0.0853 0.5006 0.6752
```

## The U that matches a hybrid functional

A hybrid functional removes part of the same self-interaction error as a U does, with no parameter for each element. So one way to fix U is to ask at which value r²SCAN+U leaves the same moment on the open shell as HSE06 does. That moment measures how far the shell's electrons are shared with its neighbours. All these runs have the cell of 48 atoms, a 4×2×1 k-mesh and a cutoff of 500 eV, so that they can be compared directly. The U has Dudarev's form, in which it stands for U − J. Every run starts from the orbitals at U = 4 eV, directly or through its neighbours in U, and is restarted if it doesn't settle, sometimes from free atoms. The inputs shown are excerpts, and the cycles shown are the last start's last. HSE06 has PRECFOCK = Fast. In the tables of moments, ion 33 is Fe, ion 34 is Fe, ion 35 is Fe, ion 36 is Fe, ion 37 is Fe, ion 38 is Fe, ion 39 is Fe, ion 40 is Fe, ion 41 is Fe, ion 42 is Fe, ion 43 is Fe, ion 44 is Fe, ion 45 is Fe, ion 46 is Fe, ion 47 is Fe, ion 48 is Fe.

### r²SCAN+U at U = 0 eV

```
DAV:  17    -0.542587431973E+03   -0.52569E-04   -0.28791E-04  7120   0.167E-01    0.429E-02
DAV:  18    -0.542587465634E+03   -0.33661E-04   -0.23095E-04  5536   0.151E-01
   1 F= -.54258747E+03 E0= -.54257836E+03  d E =-.182037E-01  mag=    64.0000

 magnetization (x)
# of ion       s       p       d       f       tot
   33        0.010   0.007   3.488   0.001   3.505
   34        0.014   0.011   3.596   0.001   3.621
   35        0.013   0.015   3.522   0.001   3.551
   36        0.015   0.018   3.668   0.001   3.702
   37        0.010   0.007   3.486   0.001   3.503
   38        0.014   0.011   3.597   0.001   3.622
   39        0.013   0.015   3.518   0.001   3.546
   40        0.015   0.018   3.666   0.001   3.699
   41        0.015   0.018   3.666   0.001   3.699
   42        0.014   0.011   3.597   0.001   3.622
   43        0.013   0.015   3.521   0.001   3.550
   44        0.010   0.007   3.486   0.001   3.504
   45        0.015   0.018   3.668   0.001   3.701
   46        0.014   0.011   3.597   0.001   3.622
   47        0.013   0.015   3.525   0.001   3.553
   48        0.010   0.007   3.488   0.001   3.505
```

| Spin | Highest filled level (eV) | Lowest empty level (eV) |
| --- | --- | --- |
| 1 | 7.1467 | 9.2122 |
| 2 | 7.7614 | 7.8655 |

The number of filled bands differs between k-points. A band crosses the Fermi level on this mesh, so there is no gap.

### r²SCAN+U at U = 2 eV

```
DAV:  42    -0.528187396134E+03   -0.65554E-04   -0.32921E-04  6536   0.171E-01    0.217E-02
DAV:  43    -0.528187429008E+03   -0.32873E-04   -0.16540E-04  5360   0.151E-01
   1 F= -.52818743E+03 E0= -.52818704E+03  d E =-.777662E-03  mag=    64.0000

 magnetization (x)
# of ion       s       p       d       f       tot
   33        0.012   0.011   3.573   0.001   3.596
   34        0.015   0.014   3.630   0.001   3.659
   35        0.013   0.017   3.571   0.001   3.602
   36        0.015   0.020   3.615   0.001   3.650
   37        0.012   0.010   3.571   0.001   3.593
   38        0.015   0.014   3.633   0.001   3.663
   39        0.014   0.017   3.570   0.001   3.602
   40        0.015   0.020   3.619   0.001   3.654
   41        0.015   0.020   3.614   0.001   3.649
   42        0.015   0.014   3.630   0.001   3.660
   43        0.013   0.017   3.569   0.001   3.600
   44        0.012   0.011   3.572   0.001   3.596
   45        0.015   0.020   3.620   0.001   3.655
   46        0.015   0.014   3.633   0.001   3.663
   47        0.013   0.017   3.566   0.001   3.597
   48        0.012   0.010   3.570   0.001   3.593
```

| Spin | Highest filled level (eV) | Lowest empty level (eV) |
| --- | --- | --- |
| 1 | 7.0747 | 9.1364 |
| 2 | 7.6076 | 7.9488 |

The gap is 7.9488 − (7.6076) = 0.3412 eV.

### r²SCAN+U at U = 4 eV

```
ENCUT = 500
LASPH = True
LMAXMIX = 6
EDIFF = 4.8e-05
ISMEAR = 0
SIGMA = 0.1
ISPIN = 2
LDAU = True
LDAUTYPE = 2
LDAUL = -1 -1 -1 2
LDAUU = 0 0 0 4
LDAUJ = 0 0 0 0
METAGGA = R2SCAN
ISTART = 0
ICHARG = 2
```

```
DAV:  45    -0.516910197388E+03   -0.10429E-03   -0.81449E-05  5024   0.160E-01    0.281E-01
DAV:  46    -0.516910209730E+03   -0.12342E-04   -0.25959E-05  4280   0.519E-02
   1 F= -.51691021E+03 E0= -.51691021E+03  d E =-.524367E-20  mag=    64.0017

 magnetization (x)
# of ion       s       p       d       f       tot
   33        0.014   0.014   3.619   0.001   3.648
   34        0.017   0.019   3.631   0.001   3.667
   35        0.014   0.020   3.607   0.001   3.641
   36        0.015   0.021   3.626   0.001   3.662
   37        0.014   0.014   3.621   0.001   3.650
   38        0.017   0.018   3.635   0.001   3.671
   39        0.014   0.019   3.610   0.001   3.644
   40        0.015   0.021   3.626   0.001   3.662
   41        0.015   0.021   3.626   0.001   3.662
   42        0.017   0.019   3.630   0.001   3.666
   43        0.014   0.019   3.611   0.001   3.645
   44        0.014   0.014   3.619   0.001   3.648
   45        0.015   0.021   3.626   0.001   3.662
   46        0.017   0.019   3.632   0.001   3.668
   47        0.014   0.018   3.609   0.001   3.641
   48        0.014   0.014   3.619   0.001   3.648
```

| Spin | Highest filled level (eV) | Lowest empty level (eV) |
| --- | --- | --- |
| 1 | 6.9867 | 9.1218 |
| 2 | 7.1181 | 8.4911 |

The gap is 8.4911 − (7.1181) = 1.3730 eV.

### r²SCAN+U at U = 6 eV

```
DAV:  39    -0.507573052614E+03   -0.12565E-03   -0.13912E-04  5680   0.805E-02    0.157E-01
DAV:  40    -0.507573048109E+03    0.45053E-05   -0.31452E-05  4328   0.551E-02
   1 F= -.50757305E+03 E0= -.50757305E+03  d E =-.248302E-16  mag=    64.0000

 magnetization (x)
# of ion       s       p       d       f       tot
   33        0.015   0.016   3.657   0.001   3.688
   34        0.017   0.020   3.661   0.001   3.699
   35        0.014   0.021   3.643   0.001   3.678
   36        0.015   0.021   3.654   0.001   3.691
   37        0.015   0.016   3.658   0.001   3.690
   38        0.017   0.020   3.663   0.001   3.701
   39        0.014   0.020   3.645   0.001   3.680
   40        0.015   0.021   3.654   0.001   3.691
   41        0.015   0.021   3.654   0.001   3.691
   42        0.017   0.020   3.661   0.001   3.699
   43        0.014   0.019   3.647   0.001   3.681
   44        0.015   0.016   3.657   0.001   3.689
   45        0.015   0.021   3.654   0.001   3.691
   46        0.017   0.020   3.662   0.001   3.699
   47        0.014   0.019   3.645   0.001   3.679
   48        0.015   0.016   3.657   0.001   3.689
```

| Spin | Highest filled level (eV) | Lowest empty level (eV) |
| --- | --- | --- |
| 1 | 6.8553 | 9.1133 |
| 2 | 6.5242 | 9.0388 |

The gap is 9.0388 − (6.8553) = 2.1835 eV.

### r²SCAN+U at U = 8 eV

```
DAV:  24    -0.499157404447E+03   -0.33392E-03   -0.11707E-03 11032   0.200E-01    0.153E-01
DAV:  25    -0.499157417634E+03   -0.13188E-04   -0.11943E-04  6328   0.994E-02
   1 F= -.49915742E+03 E0= -.49915742E+03  d E =-.253114E-23  mag=    64.0000

 magnetization (x)
# of ion       s       p       d       f       tot
   33        0.015   0.017   3.687   0.001   3.720
   34        0.017   0.021   3.688   0.001   3.727
   35        0.014   0.021   3.674   0.001   3.710
   36        0.015   0.022   3.681   0.001   3.718
   37        0.015   0.017   3.688   0.001   3.721
   38        0.017   0.021   3.689   0.001   3.728
   39        0.015   0.021   3.676   0.001   3.712
   40        0.015   0.022   3.681   0.001   3.719
   41        0.015   0.022   3.681   0.001   3.719
   42        0.017   0.021   3.688   0.001   3.727
   43        0.014   0.020   3.677   0.001   3.712
   44        0.015   0.017   3.688   0.001   3.720
   45        0.015   0.022   3.681   0.001   3.719
   46        0.017   0.021   3.689   0.001   3.727
   47        0.014   0.020   3.675   0.001   3.710
   48        0.015   0.017   3.688   0.001   3.720
```

| Spin | Highest filled level (eV) | Lowest empty level (eV) |
| --- | --- | --- |
| 1 | 6.7440 | 9.1120 |
| 2 | 5.9851 | 9.3868 |

The gap is 9.1120 − (6.7440) = 2.3680 eV.

### r²SCAN+U at U = 10 eV

```
DAV:  11    -0.491447358897E+03   -0.10017E-03   -0.84083E-04 10744   0.250E-01    0.922E-02
DAV:  12    -0.491447315409E+03    0.43488E-04   -0.13382E-04  6984   0.206E-01
   1 F= -.49144732E+03 E0= -.49144732E+03  d E =-.189856E-12  mag=    64.0000

 magnetization (x)
# of ion       s       p       d       f       tot
   33        0.015   0.018   3.712   0.001   3.746
   34        0.017   0.021   3.712   0.001   3.752
   35        0.015   0.021   3.700   0.001   3.737
   36        0.015   0.022   3.705   0.001   3.743
   37        0.015   0.018   3.713   0.001   3.747
   38        0.017   0.022   3.713   0.001   3.752
   39        0.015   0.021   3.702   0.001   3.738
   40        0.015   0.022   3.706   0.001   3.743
   41        0.015   0.022   3.706   0.001   3.743
   42        0.017   0.021   3.712   0.001   3.751
   43        0.014   0.021   3.703   0.001   3.738
   44        0.015   0.018   3.713   0.001   3.746
   45        0.015   0.022   3.705   0.001   3.743
   46        0.017   0.021   3.712   0.001   3.752
   47        0.015   0.021   3.702   0.001   3.737
   48        0.015   0.018   3.713   0.001   3.746
```

| Spin | Highest filled level (eV) | Lowest empty level (eV) |
| --- | --- | --- |
| 1 | 6.6491 | 9.1246 |
| 2 | 5.8567 | 9.5944 |

The gap is 9.1246 − (6.6491) = 2.4755 eV.

### HSE06

```
ENCUT = 500
LASPH = True
LMAXMIX = 6
EDIFF = 0.000192
ISMEAR = 0
SIGMA = 0.1
ISPIN = 2
GGA = PE
LHFCALC = True
HFSCREEN = 0.20787
PRECFOCK = Fast
ISTART = 1
ICHARG = 0
```

```
DAV:  66    -0.517887756233E+03   -0.19901E-03   -0.38958E-04  5010   0.199E-01    0.155E-01
DAV:  67    -0.517887934043E+03   -0.17781E-03   -0.35740E-04  5145   0.190E-01
   1 F= -.51788793E+03 E0= -.51788793E+03  d E =-.155747E-15  mag=    64.0000

 magnetization (x)
# of ion       s       p       d       f       tot
   33        0.009   0.013   3.580   0.001   3.603
   34        0.011   0.016   3.625   0.001   3.654
   35        0.011   0.019   3.569   0.001   3.599
   36        0.011   0.020   3.601   0.001   3.634
   37        0.009   0.013   3.581   0.001   3.604
   38        0.011   0.016   3.625   0.001   3.653
   39        0.011   0.020   3.567   0.001   3.598
   40        0.012   0.021   3.601   0.001   3.634
   41        0.012   0.021   3.601   0.001   3.634
   42        0.011   0.016   3.626   0.001   3.654
   43        0.011   0.019   3.568   0.001   3.599
   44        0.009   0.013   3.579   0.001   3.602
   45        0.012   0.020   3.601   0.001   3.634
   46        0.011   0.016   3.625   0.001   3.654
   47        0.011   0.019   3.560   0.001   3.590
   48        0.009   0.013   3.580   0.001   3.603
```

| Spin | Highest filled level (eV) | Lowest empty level (eV) |
| --- | --- | --- |
| 1 | 6.5282 | 9.4317 |
| 2 | 6.8470 | 8.1887 |

The gap is 8.1887 − (6.8470) = 1.3417 eV.

### The start of HSE06

HSE06 ran beside the scan, and went on from a run at U = 4 eV of its own, which had the same input and ended as follows.

```
DAV:  79    -0.514918485189E+03   -0.19034E-03   -0.56218E-05  5220   0.108E-01    0.108E-01
DAV:  80    -0.514918499792E+03   -0.14603E-04   -0.77075E-05  6555   0.520E-02
   1 F= -.51491850E+03 E0= -.51491516E+03  d E =-.667614E-02  mag=    64.0004

 magnetization (x)
# of ion       s       p       d       f       tot
   33        0.011   0.007   3.621   0.000   3.640
   34        0.014   0.011   3.750   0.001   3.776
   35        0.014   0.019   3.610   0.001   3.644
   36        0.015   0.021   3.622   0.001   3.658
   37        0.012   0.009   3.661   0.000   3.683
   38        0.015   0.012   3.703   0.001   3.731
   39        0.014   0.019   3.608   0.001   3.641
   40        0.015   0.021   3.622   0.001   3.658
   41        0.015   0.021   3.627   0.001   3.664
   42        0.014   0.013   3.694   0.001   3.721
   43        0.014   0.019   3.612   0.001   3.646
   44        0.012   0.009   3.664   0.000   3.686
   45        0.015   0.021   3.620   0.001   3.656
   46        0.015   0.012   3.699   0.001   3.727
   47        0.014   0.018   3.601   0.001   3.633
   48        0.012   0.009   3.666   0.000   3.688
```

Its energy differs from the scan's at that U by 2.00 eV per cell, so the two may fill their orbitals differently.

### Matching

The gap matches HSE06's at U = 2 + 2 × (1.3417 − 0.3412) / (1.3730 − 0.3412) = 3.94 eV. Between those runs, 0.1 eV of gap is worth 0.19 eV of U.

The gap reaches half of HSE06's at U = 2 + 2 × (0.6708 − 0.3412) / (1.3730 − 0.3412) = 2.64 eV. No shell that gets a U is given a lower one, so that the crystal stays clearly an insulator, as it is in HSE06.

Fe's mean moment is 3.5931 μB in HSE06, and 3.5681 and 3.5972 at U = 0 and 2 eV. So U = 0 + 2 × (3.5931 − 3.5681) / (3.5972 − 3.5681) = 1.72 eV. Atom by atom the same working gives 2.30, 1.71, 1.92, none, 2.40, 1.56, 1.88, none, none, 1.76, 1.96, 2.30, none, 1.56, 1.71, 2.41, and those that match have a standard deviation of 0.31 eV. The moment changes by 0.0146 μB per eV there, so its last printed digit is worth 0.07 eV. In quadrature these give ± 0.31 eV, which is numerical only.

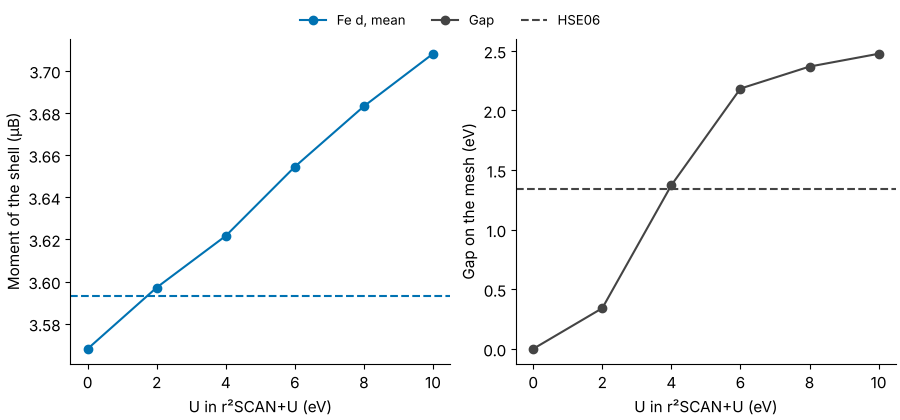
The open shell's moment (left) and the gap (right) in r²SCAN+U against U. The dashed lines are HSE06's values on the same cell and k-mesh.

## The U that is adopted

All of this crystal's polymorphs share one U for each element, so that their results can be compared. It was fixed on polymorph S8, and is rounded to 0.1 eV. The moment on Fe gives no firm U, so it takes the U that matches HSE06's gap.

| Element | U (eV) | Fixed by |
| --- | --- | --- |
| Fe | 3.9 | HSE06's gap |

## Wall times of this state's runs

```
VASP, r²SCAN+U at U = 4 eV, begun from free atoms: 48 atoms, 4×2×1 k-mesh, 1865 s with any restarts, on 16 CPU cores (AMD EPYC)
VASP, r²SCAN+U at U = 2 eV, begun from another U's orbitals: 48 atoms, 4×2×1 k-mesh, 1713 s with any restarts, on 16 CPU cores (AMD EPYC)
VASP, r²SCAN+U at U = 0 eV, begun from another U's orbitals: 48 atoms, 4×2×1 k-mesh, 777 s with any restarts, on 16 CPU cores (AMD EPYC)
VASP, r²SCAN+U at U = 6 eV, begun from another U's orbitals: 48 atoms, 4×2×1 k-mesh, 1515 s with any restarts, on 16 CPU cores (AMD EPYC)
VASP, r²SCAN+U at U = 8 eV, begun from another U's orbitals: 48 atoms, 4×2×1 k-mesh, 1107 s with any restarts, on 16 CPU cores (AMD EPYC)
VASP, r²SCAN+U at U = 10 eV, begun from another U's orbitals: 48 atoms, 4×2×1 k-mesh, 633 s with any restarts, on 16 CPU cores (AMD EPYC)
VASP, HSE06, begun from r²SCAN+U's orbitals: 48 atoms, 4×2×1 k-mesh, 25227 s with any restarts, on 60 CPU cores (AMD EPYC)
```

## Limits

The open shells' moments start parallel. That need not be the lowest spin order, so gaps in another order or on another k-mesh will differ. There is no spin–orbit coupling, and the atoms are held where r²SCAN+rVV10 put them. The runs leave out rVV10. A U belongs to the projectors on which it acts, here those of VASP's Fe_sv_GW, and doesn't carry over to another code or another PAW file. Plain r²SCAN makes this state a metal. On so few k-points a small gap may be only a spacing of levels. The moment on Fe changes by only 0.0146 μB per eV, so it fixes the Hubbard U poorly. 4 of the 16 Fe atoms never reach HSE06's moment, and the error of that match leaves them out. The gap reaches half of HSE06's only at U = 2.6 eV, above the U that matches Fe's moment. HSE06 started from a second run at U = 4 eV, which didn't end at the scan's energy, so the match may compare two fillings of the orbitals. The linear response of Fe (atom 36) in 48 atoms has no result, as its runs didn't finish.
